# Inelastic neutron scattering: Rb3Er2Cl3O12, polymorph S2

The nominal charges in Rb3Er2Cl3O12 are Rb +1, Er +3, Cl +5 and O -2.

The phonons here are calculated in the learned interatomic potential that was used for the structure search.

A neutron that creates a phonon loses that phonon's energy, so the scattering at each momentum transfer Q maps the spectrum. For one mode of angular frequency ω and eigenvector e, the strength is |Σ b·exp(−Q·U·Q/2)·(Q·e)/√m|²·(n + 1)·ħ/(2ω). Σ runs over the primitive cell's N atoms, b is the natural element's coherent scattering length in pymatgen's table, U the atom's mean square displacement, m its mass and n the mode's occupation. The dynamical matrix is taken at Q with the atoms' positions in its phases, so e already holds the phase factor through which the atoms interfere. S(Q, E) is the sum of the strengths in an energy bin, averaged over the directions of Q, and divided by N and by the bin's width. Modes under 0.1 THz are left out.

## Polymorph S2

The phonons are the learned potential's, from a supercell of 2120 atoms. In each of 40 shells of Q, 0.25 1/Å thick, 100 vectors were drawn at random. The table gives S(Q, E) in thousandths of fm² per meV and atom, averaged over ranges of Q in 1/Å. Empty rows are skipped. Below the optical modes the scattering comes from few of the vectors, and is the least sure. Warming fills the low modes, but its thermal factor also weakens every one-phonon line, so the warm spectrum can lie under the cold one at high energies.

| Energy (meV) | 20 K, Q 0 to 2 | 20 K, Q 2 to 4 | 20 K, Q 4 to 6 | 20 K, Q 6 to 8 | 20 K, Q 8 to 10 | 300 K, Q 2 to 10 |
| --- | --- | --- | --- | --- | --- | --- |
| 0.0 to 2.6 | 9.0 | 140.5 | 251.5 | 358.0 | 316.4 | 503.9 |
| 2.6 to 5.2 | 31.1 | 260.9 | 572.4 | 789.1 | 679.0 | 474.8 |
| 5.2 to 7.8 | 31.4 | 187.2 | 472.5 | 669.9 | 681.3 | 400.0 |
| 7.8 to 10.4 | 29.8 | 148.0 | 358.3 | 495.0 | 506.7 | 223.4 |
| 10.4 to 13.0 | 23.2 | 111.0 | 247.2 | 341.0 | 396.0 | 153.2 |
| 13.0 to 15.6 | 2.8 | 18.9 | 49.2 | 87.4 | 127.7 | 66.8 |
| 15.6 to 18.2 | 0.4 | 2.7 | 9.9 | 13.9 | 21.6 | 10.9 |
| 18.2 to 20.8 | 10.1 | 55.9 | 153.3 | 252.4 | 382.1 | 168.3 |
| 20.8 to 23.4 | 7.2 | 47.3 | 119.4 | 207.9 | 304.8 | 135.5 |
| 23.4 to 26.0 | 1.3 | 8.4 | 23.7 | 40.5 | 62.7 | 26.9 |
| 26.0 to 28.6 | 1.6 | 10.5 | 26.0 | 47.3 | 72.0 | 31.4 |
| 28.6 to 31.1 | 0.8 | 6.4 | 17.3 | 28.2 | 42.2 | 19.9 |
| 31.1 to 33.7 | 0.4 | 2.8 | 7.2 | 12.8 | 17.7 | 8.6 |
| 33.7 to 36.3 | 0.6 | 5.4 | 14.5 | 23.7 | 34.9 | 16.2 |
| 36.3 to 38.9 | 0.7 | 4.3 | 11.8 | 22.0 | 31.5 | 13.7 |
| 38.9 to 41.5 | 0.7 | 4.0 | 11.2 | 18.2 | 27.5 | 11.8 |
| 41.5 to 44.1 | 1.0 | 5.1 | 13.9 | 23.2 | 35.6 | 14.8 |
| 44.1 to 46.7 | 0.6 | 3.5 | 10.2 | 16.8 | 26.1 | 10.7 |
| 46.7 to 49.3 | 0.4 | 2.5 | 6.5 | 10.7 | 16.6 | 6.6 |
| 49.3 to 51.9 | 0.4 | 2.4 | 6.1 | 12.8 | 14.6 | 6.5 |
| 51.9 to 54.5 | 0.2 | 2.0 | 5.3 | 8.5 | 13.4 | 5.3 |
| 54.5 to 57.1 | 0.4 | 2.4 | 6.9 | 12.2 | 18.3 | 7.1 |
| 57.1 to 59.7 | 0.2 | 0.8 | 2.0 | 4.0 | 6.0 | 2.2 |
| 59.7 to 62.3 | 0.2 | 1.4 | 3.5 | 6.2 | 8.9 | 3.5 |
| 62.3 to 64.9 | 0.4 | 1.7 | 4.2 | 8.2 | 12.1 | 4.6 |
| 64.9 to 67.5 | 0.0 | 0.1 | 0.3 | 0.4 | 0.5 | 0.2 |
| 67.5 to 70.1 | 0.5 | 2.1 | 5.4 | 8.9 | 14.2 | 5.4 |
| 70.1 to 72.7 | 0.2 | 1.0 | 2.1 | 3.5 | 6.2 | 2.2 |
| 72.7 to 75.3 | 0.1 | 0.6 | 1.7 | 2.9 | 3.3 | 1.5 |
| 75.3 to 77.9 | 0.0 | 0.1 | 0.1 | 0.2 | 0.4 | 0.1 |
| 103.8 to 106.4 | 0.4 | 3.4 | 4.2 | 13.1 | 12.7 | 4.5 |
| 194.7 to 197.3 | 0.5 | 7.2 | 8.0 | 9.6 | 14.3 | 0.6 |

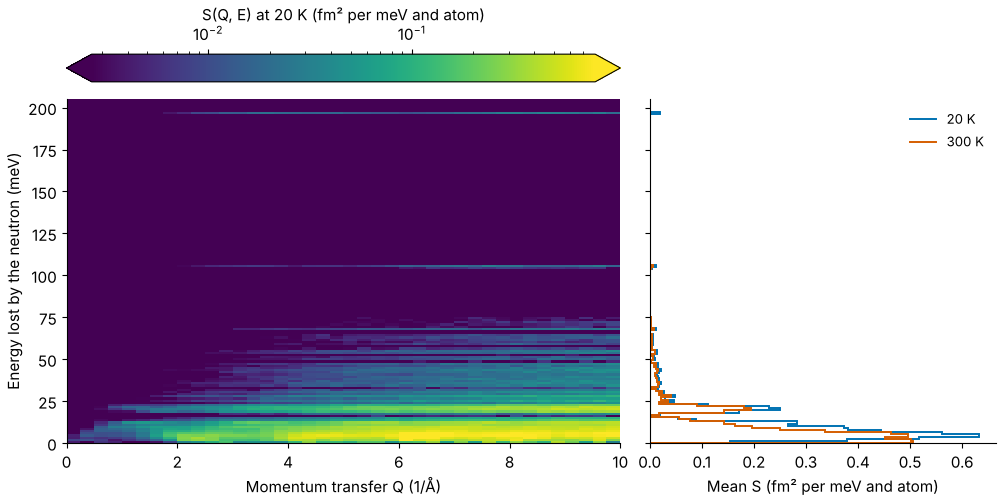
The coherent one-phonon scattering by a powder of S2 at 20 K (left, on a logarithmic scale), and its mean over Q from 2 to 10 1/Å at two temperatures (right). The speckle comes from sampling 100 vectors in each shell of Q.

These are the peaks of the mean spectrum at 20 K. A peak is a bin, 1.30 meV wide, that stands over three combined standard errors above the dip between it and any higher one. The search starts after the first bin that lies wholly above 0.1 THz, and at most the ten highest are listed.

| Energy (meV) | THz | S (fm² per meV and atom) | Standard error of S over ten batches of directions |
| --- | --- | --- | --- |
| 4.5 | 1.10 | 0.6330 | ±0.0073 |
| 12.3 | 2.98 | 0.2827 | ±0.0039 |
| 20.1 | 4.86 | 0.2498 | ±0.0026 |
| 25.3 | 6.12 | 0.0460 | ±0.0012 |
| 27.9 | 6.75 | 0.0488 | ±0.0011 |
| 30.5 | 7.38 | 0.0274 | ±0.0007 |
| 35.7 | 8.63 | 0.0212 | ±0.0007 |
| 43.5 | 10.51 | 0.0207 | ±0.0007 |
| 47.4 | 11.45 | 0.0160 | ±0.0004 |
| 196.6 | 47.55 | 0.0196 | ±0.0003 |

## Limits

As a test, six supercells were drawn from the harmonic phonons' own distribution of displacements, with zero-point motion. This is the rms force that the harmonic constants miss in them, as a share of the whole, at the first of 100, 300 and 600 K where it passes 40%. The test's supercell is smaller than the phonons', and has harmonic constants of its own. A large share need not shift an element's mean frequency much.

| T (K) | All atoms of S2 | O | Cl | Rb | Er |
| --- | --- | --- | --- | --- | --- |
| 100 | 94% | 94% | 24% | 32% | 24% |

The bars cover the sampling alone. Incoherent scattering, absorption, scattering by several phonons and the modes' widths are left out, as is which Q and E an instrument can reach. With the force constants interpolated between the supercell's own wave vectors, S2 has imaginary modes down to 0.10i THz, which are left out of any sum that meets them. At q = (0, 0, 1/2) in the conventional cell's reciprocal axes, interpolation gives 0.10i THz, and a supercell that holds that wave vector gives 0.14 THz. So that mode is an artefact of the interpolation. In S2 94% of the rms force at 100 K isn't harmonic, so its values at that temperature and above are rough. No separate long-range electric term is added to the phonons, so the splitting of longitudinal from transverse optical modes is missing at Γ and rough near it. The potential has no spins, and magnetic scattering is left out.
